# Absorption with the atoms in motion: Y2V4Cu3O16, polymorph S4

The nominal charges in Y2V4Cu3O16 are Y +3, V +5, Cu +2 and O -2.

## Absorption with the atoms in motion, of Y2V4Cu3O16 in polymorph S4

Structure: S4 (P1), 25 atoms
Spins: collinear, with opposed sublattices (Cu↑, Cu↓, Cu↑), held fully ordered at every temperature; U − J: Cu 3.6 eV, from the calculation of the Hubbard U

Displacing a supercell's atoms lets light drive transitions that the static crystal forbids, by momentum or by symmetry, and it shifts and smears the allowed ones. So the independent-particle spectrum of the main supercell of 100 atoms, from the calculation of the gap against temperature, is compared at rest and as displaced for 300 K. Each is VASP's, in r²SCAN+rVV10+U at the held density, on a 3×3×2 mesh of 9 distinct wave vectors, with Gaussians of 0.1 eV. It is used up to 6.18 eV, within which the empty bands cover every transition. The density comes from one wave vector and the mesh need not have the crystal's symmetry, so directions that should be alike can differ a little.

### At rest

The least gap on the mesh is 2.1795 eV. VASP printed these diagonal components:

```
  frequency dependent IMAGINARY DIELECTRIC FUNCTION (independent particle, no local field effects) density-density
     E(ev)      X         Y         Z
    1.000000    0.000000    0.000000    0.000000
    1.100000    0.000000    0.000000    0.000000
    1.200000    0.000000    0.000000    0.000000
    1.300000    0.000000    0.000000    0.000000
    1.400000    0.000000    0.000000    0.000000
    1.500000    0.000000    0.000000    0.000000
    1.600000    0.000000    0.000000    0.000000
    1.700000    0.000000    0.000000    0.000000
    1.800000    0.000000    0.000000    0.000000
    1.900000    0.000001    0.000007    0.000009
    2.000000    0.000128    0.001260    0.001225
    2.100000    0.006219    0.037712    0.027272
    2.200000    0.067176    0.219382    0.133668
    2.300000    0.176146    0.332835    0.202659
    2.400000    0.199212    0.240698    0.178057
    2.500000    0.169045    0.191587    0.177387
    2.600000    0.169441    0.188290    0.252879
    2.700000    0.419827    0.458800    0.856432
    2.800000    0.804215    0.711458    1.686326
    2.900000    0.950887    0.707283    1.776345
    3.000000    0.963837    0.745525    1.584836
    3.100000    1.084982    1.100282    1.588013
    3.200000    1.131083    1.471478    1.847061
    3.300000    1.367725    1.636044    2.148464
    3.400000    1.719069    1.981322    2.543235
    3.500000    2.109041    2.713564    2.966406
    3.600000    2.748777    3.594163    3.153721
    3.700000    3.755947    4.106056    3.819536
    3.800000    4.533729    4.126984    4.304957
    3.900000    5.166936    4.323181    4.743052
    4.000000    5.451507    4.500168    5.200274
    4.100000    5.647783    4.573721    5.370046
    4.200000    5.820006    4.655589    5.498638
    4.300000    5.874592    4.540459    5.351864
    4.400000    5.511157    4.638092    5.140438
    4.500000    5.149268    4.653990    4.893874
    4.600000    5.037824    4.512419    4.766171
    4.700000    4.991847    4.339278    4.727579
    4.800000    4.772616    4.195805    4.717187
    4.900000    4.550180    4.101235    4.517923
    5.000000    4.445063    4.355771    4.721647
    5.100000    4.579354    4.347099    5.096293
    5.200000    4.728781    4.310920    5.306915
    5.300000    4.947948    4.368114    5.403391
    5.400000    5.154699    4.396305    5.515333
    5.500000    5.165548    4.434781    5.749295
    5.600000    5.249129    4.620968    5.950548
    5.700000    5.174682    4.604706    6.151845
    5.800000    5.158973    4.492614    6.573839
    5.900000    5.230770    4.495673    6.819760
    6.000000    5.265410    4.482263    6.750179
    6.100000    5.248003    4.339191    6.382851
```

### At 300 K, pattern 1, forward

The least gap on the mesh is 1.8610 eV. VASP printed these diagonal components:

```
  frequency dependent IMAGINARY DIELECTRIC FUNCTION (independent particle, no local field effects) density-density
     E(ev)      X         Y         Z
    1.000000    0.000000    0.000000    0.000000
    1.100000    0.000000    0.000000    0.000000
    1.200000    0.000000    0.000000    0.000000
    1.300000    0.000000    0.000000    0.000000
    1.400000    0.000000    0.000000    0.000000
    1.500000    0.000000    0.000000    0.000000
    1.600000    0.000006    0.000004    0.000010
    1.700000    0.000696    0.000628    0.001159
    1.800000    0.013320    0.015564    0.021409
    1.900000    0.047353    0.069282    0.069839
    2.000000    0.080226    0.108978    0.085645
    2.100000    0.260952    0.344400    0.207920
    2.200000    0.375501    0.598543    0.255382
    2.300000    0.311410    0.518378    0.247829
    2.400000    0.370549    0.429424    0.391330
    2.500000    0.491423    0.398302    0.775809
    2.600000    0.588614    0.465694    1.338828
    2.700000    0.750972    0.637287    1.487719
    2.800000    0.900862    0.888834    1.408493
    2.900000    1.217659    1.100147    1.673153
    3.000000    1.551138    1.280840    2.044203
    3.100000    1.837542    1.653385    2.288218
    3.200000    2.227634    2.185003    2.766113
    3.300000    2.586116    2.732480    3.046432
    3.400000    2.894650    3.182452    3.023694
    3.500000    3.263852    3.479230    3.190203
    3.600000    3.802844    3.712663    3.511209
    3.700000    4.593532    3.786009    3.880884
    3.800000    5.181891    3.919352    4.188721
    3.900000    5.322778    3.988784    4.361461
    4.000000    5.402700    4.191994    4.545989
    4.100000    5.597960    4.422714    4.765587
    4.200000    5.586026    4.521988    4.995617
    4.300000    5.524606    4.593911    4.944943
    4.400000    5.616414    4.631271    4.844680
    4.500000    5.735897    4.624417    4.817838
    4.600000    5.564996    4.540973    4.916038
    4.700000    5.266044    4.457375    5.102072
    4.800000    5.153603    4.501417    5.236513
    4.900000    5.133442    4.472566    5.319209
    5.000000    5.110364    4.356011    5.274105
    5.100000    5.113498    4.288497    5.312656
    5.200000    5.096863    4.280553    5.252535
    5.300000    5.146352    4.206809    5.275618
    5.400000    5.162282    4.244826    5.359107
    5.500000    5.089410    4.334561    5.498424
    5.600000    5.021286    4.350820    5.780342
    5.700000    4.990517    4.334954    5.952495
    5.800000    4.898780    4.362631    6.027854
    5.900000    4.906442    4.440536    6.050571
    6.000000    5.061525    4.453188    6.051967
    6.100000    5.258633    4.470594    6.016638
```

### At 300 K, pattern 1, reversed

The least gap on the mesh is 1.3917 eV. VASP printed these diagonal components:

```
  frequency dependent IMAGINARY DIELECTRIC FUNCTION (independent particle, no local field effects) density-density
     E(ev)      X         Y         Z
    1.000000    0.000000    0.000000    0.000000
    1.100000    0.000001    0.000001    0.000001
    1.200000    0.000155    0.000141    0.000121
    1.300000    0.006296    0.004769    0.003928
    1.400000    0.043575    0.028814    0.022758
    1.500000    0.059900    0.038437    0.032356
    1.600000    0.044488    0.057328    0.053087
    1.700000    0.051552    0.089166    0.073895
    1.800000    0.049311    0.062219    0.056125
    1.900000    0.099595    0.092533    0.104473
    2.000000    0.121026    0.118916    0.186408
    2.100000    0.110772    0.192518    0.236740
    2.200000    0.138567    0.279097    0.288129
    2.300000    0.222823    0.341564    0.411502
    2.400000    0.313900    0.466303    0.634123
    2.500000    0.410631    0.565584    0.951390
    2.600000    0.583202    0.574865    1.158879
    2.700000    0.849133    0.712776    1.231094
    2.800000    1.110772    1.056234    1.450400
    2.900000    1.221446    1.358141    1.743650
    3.000000    1.331508    1.489449    1.887607
    3.100000    1.568617    1.723306    2.262172
    3.200000    1.800372    2.041931    2.554972
    3.300000    1.997162    2.283586    2.617883
    3.400000    2.256127    2.558805    2.833869
    3.500000    2.700977    2.956476    3.351843
    3.600000    3.457429    3.507244    3.921760
    3.700000    4.113203    3.870816    4.362180
    3.800000    4.672152    4.146897    4.913987
    3.900000    5.153378    4.410568    5.325758
    4.000000    5.253488    4.613825    5.663893
    4.100000    5.185596    4.615107    5.954370
    4.200000    5.167974    4.546198    5.799480
    4.300000    5.104653    4.617112    5.652726
    4.400000    4.970775    4.574505    5.446197
    4.500000    4.896512    4.537732    5.141863
    4.600000    4.733929    4.517469    4.875815
    4.700000    4.681421    4.406886    4.843014
    4.800000    4.678628    4.293301    4.896085
    4.900000    4.538226    4.286601    4.939027
    5.000000    4.379452    4.425683    4.952591
    5.100000    4.341849    4.436399    5.056341
    5.200000    4.526261    4.420271    5.362900
    5.300000    4.750611    4.452737    5.626365
    5.400000    4.881666    4.475288    5.801972
    5.500000    4.916819    4.426014    5.835602
    5.600000    5.011915    4.473197    5.832433
    5.700000    5.192711    4.551915    5.952323
    5.800000    5.315366    4.586447    6.142977
    5.900000    5.312207    4.553908    6.225430
    6.000000    5.368466    4.498461    6.235653
    6.100000    5.451698    4.422056    6.223755
```

### At 300 K, pattern 2, forward

The least gap on the mesh is 1.9620 eV. VASP printed these diagonal components:

```
  frequency dependent IMAGINARY DIELECTRIC FUNCTION (independent particle, no local field effects) density-density
     E(ev)      X         Y         Z
    1.000000    0.000000    0.000000    0.000000
    1.100000    0.000000    0.000000    0.000000
    1.200000    0.000000    0.000000    0.000000
    1.300000    0.000000    0.000000    0.000000
    1.400000    0.000000    0.000000    0.000000
    1.500000    0.000000    0.000000    0.000000
    1.600000    0.000000    0.000000    0.000000
    1.700000    0.000019    0.000015    0.000009
    1.800000    0.002124    0.001645    0.000933
    1.900000    0.033863    0.026961    0.014666
    2.000000    0.083703    0.077171    0.040154
    2.100000    0.056059    0.087208    0.065936
    2.200000    0.083419    0.132035    0.166937
    2.300000    0.173915    0.218232    0.263110
    2.400000    0.324305    0.353578    0.527791
    2.500000    0.460536    0.477706    0.757611
    2.600000    0.671820    0.562858    0.987880
    2.700000    0.859038    0.648028    1.194260
    2.800000    0.878953    0.775473    1.351027
    2.900000    0.909786    0.845759    1.503960
    3.000000    1.132024    0.972393    1.603464
    3.100000    1.464840    1.302400    1.811956
    3.200000    1.899217    1.795497    2.210314
    3.300000    2.263084    2.401929    2.571897
    3.400000    2.648219    2.928297    3.143504
    3.500000    3.059691    3.102171    3.564638
    3.600000    3.418499    3.321759    3.860845
    3.700000    3.892720    3.797774    4.366437
    3.800000    4.318723    4.088197    4.659461
    3.900000    4.530586    4.193165    4.876990
    4.000000    4.617774    4.372465    5.176838
    4.100000    4.777116    4.562071    5.251473
    4.200000    5.037403    4.615638    5.236215
    4.300000    5.189325    4.513863    5.306976
    4.400000    5.198189    4.476401    5.282206
    4.500000    5.116807    4.525377    5.160681
    4.600000    5.020803    4.540396    5.104403
    4.700000    4.815380    4.436662    4.984629
    4.800000    4.652652    4.344995    4.853542
    4.900000    4.588118    4.377147    4.845082
    5.000000    4.564732    4.539692    5.008307
    5.100000    4.639467    4.644792    5.291686
    5.200000    4.614442    4.684652    5.446608
    5.300000    4.603856    4.731916    5.483754
    5.400000    4.632749    4.768027    5.563297
    5.500000    4.674720    4.675952    5.727532
    5.600000    4.663990    4.565348    5.862018
    5.700000    4.682096    4.474552    5.993899
    5.800000    4.802783    4.424332    6.168868
    5.900000    4.906630    4.434931    6.189878
    6.000000    4.941072    4.563633    6.108506
    6.100000    4.973975    4.708629    6.014736
```

### At 300 K, pattern 2, reversed

The least gap on the mesh is 1.2145 eV. VASP printed these diagonal components:

```
  frequency dependent IMAGINARY DIELECTRIC FUNCTION (independent particle, no local field effects) density-density
     E(ev)      X         Y         Z
    1.000000    0.000023    0.000008    0.000002
    1.100000    0.000972    0.000550    0.000111
    1.200000    0.008621    0.009600    0.001904
    1.300000    0.029492    0.057004    0.014674
    1.400000    0.038418    0.103371    0.041599
    1.500000    0.028816    0.061388    0.033958
    1.600000    0.066866    0.050480    0.031043
    1.700000    0.088685    0.062720    0.031832
    1.800000    0.059357    0.078762    0.025668
    1.900000    0.101519    0.235140    0.074458
    2.000000    0.186394    0.401193    0.168455
    2.100000    0.305792    0.371851    0.239298
    2.200000    0.333421    0.352976    0.245160
    2.300000    0.329310    0.420883    0.365174
    2.400000    0.437185    0.556364    0.665143
    2.500000    0.625107    0.796949    1.062012
    2.600000    0.842657    1.044940    1.311959
    2.700000    1.006332    1.281577    1.534366
    2.800000    1.109774    1.313455    1.882784
    2.900000    1.296537    1.429867    1.887216
    3.000000    1.534531    1.670377    1.920647
    3.100000    1.807172    2.104180    2.153193
    3.200000    2.223885    2.779730    2.568435
    3.300000    2.768195    3.195678    3.006025
    3.400000    3.228658    3.357124    3.466764
    3.500000    3.647941    3.563807    3.765960
    3.600000    3.978986    3.818178    3.809684
    3.700000    4.462262    4.105862    4.074208
    3.800000    4.874647    4.180056    4.526388
    3.900000    5.151294    4.197492    4.862332
    4.000000    5.385628    4.301591    5.044062
    4.100000    5.475520    4.299115    4.961917
    4.200000    5.513091    4.296981    4.915182
    4.300000    5.624700    4.219370    4.756468
    4.400000    5.601946    4.254256    4.670289
    4.500000    5.561245    4.257177    4.701015
    4.600000    5.405061    4.329223    4.696461
    4.700000    5.097550    4.345548    4.744664
    4.800000    4.936227    4.255621    4.871344
    4.900000    4.966057    4.162491    5.014351
    5.000000    4.986230    4.198888    5.186406
    5.100000    5.065507    4.298422    5.341502
    5.200000    5.178851    4.398352    5.467694
    5.300000    5.255653    4.475268    5.655273
    5.400000    5.312868    4.454840    5.927264
    5.500000    5.362518    4.425741    6.222812
    5.600000    5.441251    4.377443    6.496335
    5.700000    5.474331    4.281711    6.520602
    5.800000    5.486027    4.218042    6.321612
    5.900000    5.520698    4.157664    6.221752
    6.000000    5.496250    4.127463    6.121654
    6.100000    5.453920    4.137521    6.012341
```

### The onset and the weight

VASP's data file has the same curves more finely. Averaged over the three directions, over steps of 0.02 eV, and over each pair of arrangements, they are:

```
E (eV), at rest, pattern 1, pattern 2
1.06 0.0000 0.0000 0.0001
1.08 0.0000 0.0000 0.0002
1.10 0.0000 0.0000 0.0003
1.12 0.0000 0.0000 0.0005
1.14 0.0000 0.0000 0.0009
1.16 0.0000 0.0000 0.0014
1.18 0.0000 0.0000 0.0022
1.20 0.0000 0.0001 0.0034
1.22 0.0000 0.0002 0.0050
1.24 0.0000 0.0004 0.0071
1.26 0.0000 0.0008 0.0098
1.28 0.0000 0.0014 0.0131
1.30 0.0000 0.0025 0.0169
1.32 0.0000 0.0042 0.0208
1.34 0.0000 0.0065 0.0246
1.36 0.0000 0.0093 0.0277
1.38 0.0000 0.0125 0.0297
1.40 0.0000 0.0158 0.0305
1.42 0.0000 0.0188 0.0299
1.44 0.0000 0.0210 0.0281
1.46 0.0000 0.0221 0.0256
1.48 0.0000 0.0223 0.0230
1.50 0.0000 0.0218 0.0208
1.52 0.0000 0.0210 0.0194
1.54 0.0000 0.0207 0.0192
1.56 0.0000 0.0213 0.0202
1.58 0.0000 0.0231 0.0221
1.60 0.0000 0.0259 0.0247
1.62 0.0000 0.0292 0.0275
1.64 0.0000 0.0326 0.0298
1.66 0.0000 0.0351 0.0312
1.68 0.0000 0.0363 0.0314
1.70 0.0000 0.0361 0.0305
1.72 0.0000 0.0348 0.0288
1.74 0.0000 0.0332 0.0271
1.76 0.0000 0.0324 0.0259
1.78 0.0000 0.0332 0.0260
1.80 0.0000 0.0365 0.0282
1.82 0.0000 0.0424 0.0330
1.84 0.0000 0.0507 0.0406
1.86 0.0000 0.0606 0.0513
1.88 0.0000 0.0708 0.0650
1.90 0.0000 0.0804 0.0812
1.92 0.0000 0.0887 0.0989
1.94 0.0001 0.0956 0.1169
1.96 0.0001 0.1017 0.1336
1.98 0.0004 0.1083 0.1479
2.00 0.0009 0.1171 0.1593
2.02 0.0020 0.1297 0.1678
2.04 0.0041 0.1472 0.1740
2.06 0.0079 0.1698 0.1789
2.08 0.0142 0.1966 0.1833
2.10 0.0240 0.2255 0.1877
2.12 0.0383 0.2541 0.1926
2.14 0.0575 0.2795 0.1980
2.16 0.0816 0.2997 0.2040
2.18 0.1097 0.3138 0.2110
2.20 0.1401 0.3223 0.2191
2.22 0.1700 0.3265 0.2287
2.24 0.1968 0.3287 0.2403
2.26 0.2178 0.3310 0.2548
2.28 0.2312 0.3352 0.2729
2.30 0.2368 0.3425 0.2954
2.32 0.2354 0.3532 0.3229
2.34 0.2293 0.3677 0.3555
2.36 0.2210 0.3860 0.3928
2.38 0.2128 0.4083 0.4339
2.40 0.2061 0.4345 0.4775
2.42 0.2010 0.4641 0.5221
2.44 0.1968 0.4962 0.5669
2.46 0.1922 0.5299 0.6109
2.48 0.1864 0.5643 0.6542
2.50 0.1793 0.5989 0.6966
2.52 0.1721 0.6341 0.7386
2.54 0.1674 0.6703 0.7802
2.56 0.1686 0.7079 0.8216
2.58 0.1797 0.7464 0.8628
2.60 0.2046 0.7849 0.9036
2.62 0.2460 0.8220 0.9437
2.64 0.3054 0.8563 0.9826
2.66 0.3824 0.8877 1.0197
2.68 0.4748 0.9166 1.0546
2.70 0.5787 0.9449 1.0871
2.72 0.6890 0.9746 1.1174
2.74 0.7992 1.0078 1.1456
2.76 0.9026 1.0457 1.1718
2.78 0.9932 1.0887 1.1962
2.80 1.0660 1.1361 1.2185
2.82 1.1183 1.1865 1.2385
2.84 1.1495 1.2381 1.2568
2.86 1.1616 1.2893 1.2743
2.88 1.1583 1.3387 1.2923
2.90 1.1445 1.3855 1.3124
2.92 1.1259 1.4297 1.3358
2.94 1.1079 1.4718 1.3632
2.96 1.0953 1.5129 1.3952
2.98 1.0916 1.5543 1.4315
3.00 1.0987 1.5977 1.4726
3.02 1.1166 1.6447 1.5187
3.04 1.1437 1.6968 1.5708
3.06 1.1777 1.7549 1.6301
3.08 1.2164 1.8192 1.6978
3.10 1.2579 1.8891 1.7745
3.12 1.3011 1.9633 1.8597
3.14 1.3457 2.0398 1.9521
3.16 1.3912 2.1165 2.0490
3.18 1.4372 2.1913 2.1479
3.20 1.4832 2.2624 2.2460
3.22 1.5285 2.3285 2.3418
3.24 1.5735 2.3892 2.4346
3.26 1.6189 2.4447 2.5249
3.28 1.6664 2.4958 2.6134
3.30 1.7178 2.5439 2.7011
3.32 1.7746 2.5905 2.7886
3.34 1.8385 2.6374 2.8758
3.36 1.9106 2.6859 2.9622
3.38 1.9916 2.7370 3.0469
3.40 2.0817 2.7919 3.1285
3.42 2.1798 2.8515 3.2057
3.44 2.2836 2.9171 3.2771
3.46 2.3894 2.9897 3.3417
3.48 2.4942 3.0699 3.3992
3.50 2.5962 3.1575 3.4504
3.52 2.6965 3.2516 3.4972
3.54 2.7988 3.3503 3.5424
3.56 2.9085 3.4514 3.5895
3.58 3.0304 3.5526 3.6418
3.60 3.1663 3.6520 3.7019
3.62 3.3143 3.7482 3.7715
3.64 3.4686 3.8406 3.8504
3.66 3.6214 3.9297 3.9366
3.68 3.7647 4.0161 4.0268
3.70 3.8927 4.1011 4.1162
3.72 4.0027 4.1852 4.2005
3.74 4.0959 4.2687 4.2759
3.76 4.1763 4.3507 4.3407
3.78 4.2497 4.4296 4.3950
3.80 4.3221 4.5034 4.4409
3.82 4.3979 4.5701 4.4812
3.84 4.4793 4.6287 4.5190
3.86 4.5659 4.6789 4.5566
3.88 4.6554 4.7221 4.5953
3.90 4.7441 4.7603 4.6354
3.92 4.8275 4.7961 4.6761
3.94 4.9017 4.8316 4.7161
3.96 4.9637 4.8683 4.7539
3.98 5.0127 4.9065 4.7876
4.00 5.0502 4.9453 4.8160
4.02 5.0797 4.9831 4.8387
4.04 5.1059 5.0181 4.8559
4.06 5.1329 5.0484 4.8687
4.08 5.1633 5.0725 4.8788
4.10 5.1973 5.0898 4.8879
4.12 5.2330 5.1005 4.8971
4.14 5.2668 5.1057 4.9071
4.16 5.2950 5.1069 4.9175
4.18 5.3146 5.1055 4.9274
4.20 5.3241 5.1028 4.9356
4.22 5.3238 5.0993 4.9410
4.24 5.3150 5.0948 4.9433
4.26 5.2996 5.0891 4.9425
4.28 5.2793 5.0818 4.9395
4.30 5.2555 5.0729 4.9351
4.32 5.2287 5.0624 4.9305
4.34 5.1995 5.0506 4.9261
4.36 5.1677 5.0382 4.9221
4.38 5.1334 5.0258 4.9182
4.40 5.0964 5.0140 4.9138
4.42 5.0570 5.0033 4.9088
4.44 5.0159 4.9933 4.9033
4.46 4.9748 4.9833 4.8975
4.48 4.9354 4.9722 4.8920
4.50 4.8993 4.9588 4.8871
4.52 4.8675 4.9425 4.8825
4.54 4.8398 4.9231 4.8775
4.56 4.8153 4.9017 4.8711
4.58 4.7930 4.8796 4.8620
4.60 4.7722 4.8583 4.8491
4.62 4.7528 4.8391 4.8321
4.64 4.7348 4.8227 4.8112
4.66 4.7179 4.8094 4.7875
4.68 4.7020 4.7996 4.7624
4.70 4.6862 4.7930 4.7375
4.72 4.6694 4.7896 4.7142
4.74 4.6502 4.7889 4.6936
4.76 4.6267 4.7899 4.6763
4.78 4.5973 4.7917 4.6626
4.80 4.5615 4.7932 4.6526
4.82 4.5206 4.7937 4.6466
4.84 4.4781 4.7929 4.6444
4.86 4.4388 4.7905 4.6459
4.88 4.4082 4.7867 4.6509
4.90 4.3908 4.7814 4.6591
4.92 4.3889 4.7750 4.6703
4.94 4.4026 4.7679 4.6846
4.96 4.4297 4.7608 4.7023
4.98 4.4662 4.7545 4.7233
5.00 4.5075 4.7498 4.7475
5.02 4.5493 4.7471 4.7743
5.04 4.5880 4.7466 4.8023
5.06 4.6216 4.7483 4.8301
5.08 4.6501 4.7522 4.8563
5.10 4.6741 4.7584 4.8800
5.12 4.6954 4.7670 4.9010
5.14 4.7157 4.7781 4.9193
5.16 4.7366 4.7915 4.9356
5.18 4.7587 4.8067 4.9507
5.20 4.7823 4.8233 4.9651
5.22 4.8067 4.8404 4.9790
5.24 4.8314 4.8578 4.9927
5.26 4.8562 4.8751 5.0064
5.28 4.8812 4.8924 5.0201
5.30 4.9065 4.9098 5.0343
5.32 4.9322 4.9271 5.0490
5.34 4.9577 4.9442 5.0643
5.36 4.9817 4.9604 5.0798
5.38 5.0034 4.9751 5.0951
5.40 5.0219 4.9873 5.1098
5.42 5.0380 4.9968 5.1239
5.44 5.0531 5.0036 5.1378
5.46 5.0698 5.0084 5.1518
5.48 5.0905 5.0123 5.1664
5.50 5.1169 5.0169 5.1815
5.52 5.1489 5.0236 5.1964
5.54 5.1842 5.0332 5.2100
5.56 5.2191 5.0459 5.2212
5.58 5.2496 5.0613 5.2293
5.60 5.2730 5.0784 5.2342
5.62 5.2884 5.0962 5.2366
5.64 5.2969 5.1139 5.2374
5.66 5.3013 5.1309 5.2376
5.68 5.3049 5.1471 5.2377
5.70 5.3107 5.1624 5.2379
5.72 5.3208 5.1770 5.2380
5.74 5.3362 5.1905 5.2379
5.76 5.3569 5.2028 5.2375
5.78 5.3816 5.2134 5.2371
5.80 5.4085 5.2222 5.2370
5.82 5.4355 5.2292 5.2372
5.84 5.4606 5.2348 5.2378
5.86 5.4826 5.2394 5.2385
5.88 5.5009 5.2438 5.2389
5.90 5.5151 5.2482 5.2385
5.92 5.5248 5.2530 5.2373
5.94 5.5292 5.2583 5.2352
5.96 5.5270 5.2643 5.2325
5.98 5.5170 5.2709 5.2294
6.00 5.4988 5.2782 5.2264
6.02 5.4726 5.2860 5.2238
6.04 5.4399 5.2936 5.2216
6.06 5.4027 5.3003 5.2198
6.08 5.3634 5.3051 5.2183
6.10 5.3234 5.3070 5.2168
6.12 5.2838 5.3053 5.2150
6.14 5.2449 5.2997 5.2125
```

Each is summed from zero, a row standing for 0.01 eV on either side, and the table gives the photon energy by which the area reaches each value. Areas are used since the mesh leaves spikes in the curve itself.

| Area under ε₂ from zero (eV) | Reached at rest by (eV) | At 300 K, pattern 1 (eV) | At 300 K, pattern 2 (eV) | Shift (meV) |
| --- | --- | --- | --- | --- |
| 0.01 | 2.212 | 1.745 | 1.660 | −510 ± 43 |
| 0.03 | 2.307 | 2.021 | 1.992 | −300 ± 14 |
| 0.1 | 2.648 | 2.285 | 2.319 | −346 ± 17 |
| 0.3 | 2.881 | 2.644 | 2.631 | −243 ± 7 |
| 1 | 3.383 | 3.149 | 3.147 | −235 ± 1 |
| 3 | 3.947 | 3.784 | 3.764 | −173 ± 10 |

The area in each window, in eV, shows how the motion changes the absorption there.

| Window (eV) | At rest | At 300 K |
| --- | --- | --- |
| 1.0 to 1.5 | 0.0000 | 0.0046 ± 0.0016 |
| 1.5 to 2.0 | 0.0000 | 0.0247 ± 0.0003 |
| 2.0 to 2.5 | 0.0701 | 0.1634 ± 0.0039 |
| 2.5 to 3.0 | 0.3624 | 0.5476 ± 0.0130 |
| 3.0 to 3.5 | 0.8353 | 1.2078 ± 0.0232 |
| 3.5 to 4.0 | 1.9976 | 2.1063 ± 0.0026 |
| 4.0 to 4.5 | 2.5874 | 2.4895 ± 0.0359 |
| 4.5 to 5.0 | 2.3083 | 2.3890 ± 0.0186 |
| 5.0 to 5.5 | 2.4203 | 2.4658 ± 0.0300 |
| 5.5 to 6.0 | 2.6836 | 2.6008 ± 0.0151 |

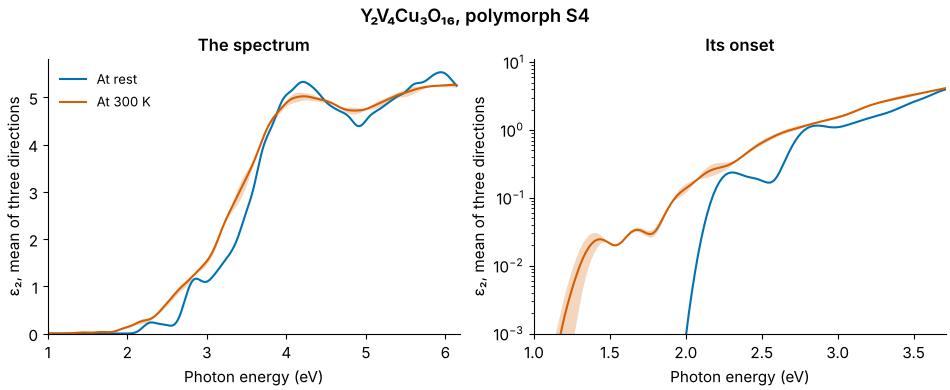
The imaginary part of the permittivity in a supercell of 100 atoms, at rest and displaced as at 300 K, on a linear and a logarithmic scale. The shading spans the two pairs of arrangements. Both curves have the same Gaussian smearing of 0.1 eV.

### Limits

The mesh's least gap at rest is 2.18 eV, against 2.18 eV at the wave vectors where the gap's shift is followed. A mesh this coarse can leave false peaks in either curve, and no finer one was tried.

The smallest areas can follow the smearing's tail and each arrangement's outermost levels, whose least gaps on the mesh are 1.86, 1.39, 1.96 and 1.21 eV. Those depend on the supercell's size, so these shifts aren't the gap's.

Electrons and holes don't interact, the gap is that of r²SCAN+rVV10+U, and spin–orbit coupling, thermal expansion and polar waves longer than the supercell are left out.

The bars are half the difference between two pairs of arrangements, and at least one in the last digit. They cover sampling alone, and two pairs can agree by chance.

These arrangements are among those used for the gap against temperature, so agreement with its shifts is no independent check.

The displacements are those of PET-MAD's harmonic phonons, and DFT's restoring work on them is 1.18 times the harmonic one.

### Wall time and hardware

VASP, r²SCAN+rVV10+U with spin, self-consistent density and optical spectrum of a supercell of 100 atoms: a median of 57 min of wall time each (47 to 130 over 5 runs, to the nearest minute), on 60 virtual x86-64 CPUs of shared hosts, with one rank on each or on every other one
